# Thermal expansion and heat capacity: K6Rb6Tl6Hg7Au7F32, polymorph F1

The nominal charges in K6Rb6Tl6Hg7Au7F32 are K +1, Rb +1, Tl +1, Hg +1, Au +1 and F -1.

The phonons here are calculated in the learned interatomic potential that was used for the structure search.

A harmonic crystal doesn't expand. A real one does because its frequencies change with strain, so that straining it can lower the phonons' free energy at the cost of some elastic energy. Two routes are taken. The first expands to first order about the static structure, which gives every direction. The second finds the least of the free energy over several volumes, which also gives the bulk modulus against temperature, but it keeps the static shape of the cell at each volume. Neither includes the change of frequency that the phonons' own amplitudes bring.

Polymorph F1 is an ensemble of orderings, and the values are those of ordering F1-27 (P1, 64 atoms) alone. It stands for 94% of the weight at 300 K, which is its own and that of any other orderings that weren't calculated and are assigned to it. It is periodic, so disorder among the sites isn't included.

## Polymorph F1

The ordering (P1, 64 atoms) was taken from DFT and relaxed again in the learned potential, since phonons need a structure at rest in the forces that are used. Its volume went from 18.797 to 18.799 Å³ per atom, a change of 0.0%, and the furthest that an atom moved within the cell was 0.212 Å. The conventional cell is then a = 6.940, b = 11.164 and c = 16.746 Å, with α = 70.5°, β = 79.8° and γ = 85.1°.

The force constants come from moving each of the 64 atoms of the primitive cell by ±0.02 Å along three axes, in a supercell of 2368 atoms whose shortest repeat is 36.4 Å. On a mesh of 10×6×4 wave vectors, which avoids Γ, the frequencies reach 14.38 THz and average 4.86 THz. The lowest is 0.12 THz, so none is imaginary.

The mesh's modes are spread as follows, per atom of the crystal. Each mode is divided among the elements by their shares of its kinetic energy.

| Frequency (THz) | All | K | Rb | Tl | Hg | Au | F |
| --- | --- | --- | --- | --- | --- | --- | --- |
| 0.00 to 0.48 | 0.0133 | 0.0005 | 0.0011 | 0.0029 | 0.0037 | 0.0038 | 0.0014 |
| 0.48 to 0.96 | 0.1359 | 0.0047 | 0.0138 | 0.0319 | 0.0369 | 0.0330 | 0.0156 |
| 0.96 to 1.44 | 0.2219 | 0.0069 | 0.0277 | 0.0582 | 0.0595 | 0.0460 | 0.0236 |
| 1.44 to 1.92 | 0.2341 | 0.0100 | 0.0414 | 0.0539 | 0.0586 | 0.0417 | 0.0285 |
| 1.92 to 2.40 | 0.2198 | 0.0194 | 0.0524 | 0.0325 | 0.0430 | 0.0401 | 0.0325 |
| 2.40 to 2.88 | 0.1993 | 0.0253 | 0.0517 | 0.0170 | 0.0323 | 0.0314 | 0.0416 |
| 2.88 to 3.35 | 0.1840 | 0.0286 | 0.0355 | 0.0143 | 0.0202 | 0.0254 | 0.0600 |
| 3.35 to 3.83 | 0.1901 | 0.0405 | 0.0256 | 0.0142 | 0.0144 | 0.0229 | 0.0725 |
| 3.83 to 4.31 | 0.1712 | 0.0362 | 0.0129 | 0.0092 | 0.0126 | 0.0200 | 0.0803 |
| 4.31 to 4.79 | 0.1624 | 0.0270 | 0.0069 | 0.0063 | 0.0140 | 0.0233 | 0.0849 |
| 4.79 to 5.27 | 0.1495 | 0.0223 | 0.0031 | 0.0055 | 0.0076 | 0.0193 | 0.0916 |
| 5.27 to 5.75 | 0.1600 | 0.0199 | 0.0031 | 0.0068 | 0.0051 | 0.0177 | 0.1074 |
| 5.75 to 6.23 | 0.1178 | 0.0128 | 0.0018 | 0.0033 | 0.0027 | 0.0011 | 0.0961 |
| 6.23 to 6.71 | 0.0855 | 0.0072 | 0.0008 | 0.0021 | 0.0018 | 0.0003 | 0.0733 |
| 6.71 to 7.19 | 0.0988 | 0.0077 | 0.0010 | 0.0024 | 0.0017 | 0.0004 | 0.0858 |
| 7.19 to 7.67 | 0.1056 | 0.0055 | 0.0008 | 0.0018 | 0.0025 | 0.0004 | 0.0944 |
| 7.67 to 8.15 | 0.0663 | 0.0038 | 0.0007 | 0.0013 | 0.0011 | 0.0001 | 0.0592 |
| 8.15 to 8.63 | 0.0312 | 0.0007 | 0.0003 | 0.0003 | 0.0008 | 0.0004 | 0.0288 |
| 8.63 to 9.11 | 0.0478 | 0.0005 | 0.0001 | 0.0003 | 0.0017 | 0.0002 | 0.0450 |
| 9.11 to 9.58 | 0.0486 | 0.0005 | 0.0001 | 0.0006 | 0.0009 | 0.0001 | 0.0463 |
| 9.58 to 10.06 | 0.0599 | 0.0005 | 0.0001 | 0.0007 | 0.0018 | 0.0001 | 0.0567 |
| 10.06 to 10.54 | 0.0397 | 0.0002 | 0.0001 | 0.0011 | 0.0009 | 0.0000 | 0.0374 |
| 10.54 to 11.02 | 0.0434 | 0.0002 | 0.0000 | 0.0020 | 0.0010 | 0.0000 | 0.0401 |
| 11.02 to 11.50 | 0.0654 | 0.0001 | 0.0001 | 0.0037 | 0.0014 | 0.0000 | 0.0600 |
| 11.50 to 11.98 | 0.0305 | 0.0001 | 0.0000 | 0.0024 | 0.0004 | 0.0000 | 0.0276 |
| 11.98 to 12.46 | 0.0398 | 0.0001 | 0.0000 | 0.0016 | 0.0015 | 0.0000 | 0.0366 |
| 12.46 to 12.94 | 0.0146 | 0.0000 | 0.0000 | 0.0011 | 0.0000 | 0.0000 | 0.0134 |
| 12.94 to 13.42 | 0.0309 | 0.0001 | 0.0000 | 0.0035 | 0.0001 | 0.0000 | 0.0271 |
| 13.42 to 13.90 | 0.0014 | 0.0000 | 0.0000 | 0.0001 | 0.0000 | 0.0000 | 0.0013 |
| 13.90 to 14.38 | 0.0312 | 0.0001 | 0.0001 | 0.0000 | 0.0000 | 0.0000 | 0.0311 |

### Heat capacity and entropy

With x = hν/kT, a mode adds k·x²eˣ/(eˣ − 1)² to the heat capacity, k[x/(eˣ − 1) − ln(1 − e⁻ˣ)] to the entropy, and hν/2 + kT ln(1 − e⁻ˣ) to the free energy. These are averaged over the mesh, and given per atom. The mean square frequency is 34.33 THz², which corresponds to a Debye temperature of (h/k)·√(5⟨ν²⟩/3) = 363 K.

| T (K) | Free energy (meV) | Energy (meV) | Entropy (k) | Cv (k) | Cv (J/(g K)) |
| --- | --- | --- | --- | --- | --- |
| 0 | 30.14 | 30.14 | 0.0000 | 0.0000 | 0.0000 |
| 30 | 29.82 | 30.79 | 0.3769 | 0.6487 | 0.0643 |
| 40 | 29.40 | 31.47 | 0.6007 | 0.9164 | 0.0909 |
| 50 | 28.78 | 32.36 | 0.8316 | 1.1567 | 0.1147 |
| 75 | 26.37 | 35.40 | 1.3968 | 1.6363 | 0.1623 |
| 100 | 22.79 | 39.31 | 1.9167 | 1.9748 | 0.1959 |
| 125 | 18.15 | 43.84 | 2.3846 | 2.2145 | 0.2197 |
| 150 | 12.55 | 48.80 | 2.8044 | 2.3862 | 0.2367 |
| 200 | −1.13 | 59.60 | 3.5238 | 2.6038 | 0.2583 |
| 250 | −17.63 | 71.11 | 4.1193 | 2.7273 | 0.2705 |
| 300 | −36.50 | 83.03 | 4.6237 | 2.8024 | 0.2780 |
| 350 | −57.38 | 95.22 | 5.0596 | 2.8509 | 0.2828 |
| 400 | −80.02 | 107.58 | 5.4426 | 2.8838 | 0.2861 |
| 450 | −104.22 | 120.06 | 5.7837 | 2.9070 | 0.2884 |
| 500 | −129.81 | 132.62 | 6.0909 | 2.9240 | 0.2900 |
| 600 | −184.67 | 157.92 | 6.6261 | 2.9466 | 0.2923 |
| 700 | −243.78 | 183.38 | 7.0815 | 2.9605 | 0.2937 |
| 800 | −306.55 | 208.93 | 7.4774 | 2.9696 | 0.2946 |
| 900 | −372.52 | 234.55 | 7.8276 | 2.9759 | 0.2952 |
| 1000 | −441.35 | 260.22 | 8.1414 | 2.9804 | 0.2956 |

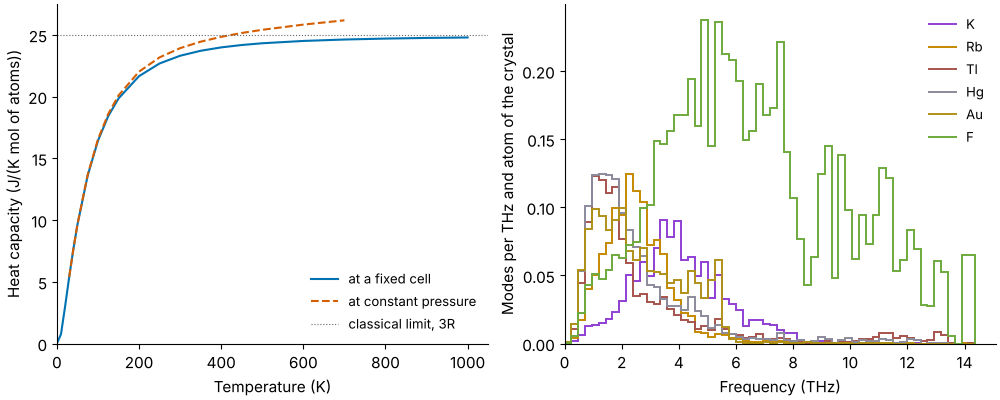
The lattice's heat capacity in F1 (left), and the density of the phonons from which it comes, divided among the elements by their shares of each mode's kinetic energy (right). The curve at constant pressure ends before the strain from warming passes 1.7% in the mean or 3% in one direction.

### Stiffness

The cell was strained by ±0.6% in each of the six Voigt directions, with shears as engineering strains, and its atoms were relaxed each time. x, y and z are the Cartesian axes in which the conventional cell's unit vectors are a = (1.000, 0.003, 0.000), b = (0.082, 0.997, 0.005), c = (0.177, 0.315, 0.933). Stresses are in GPa, and positive in tension.

| Strain | xx | yy | zz | yz | xz | xy | Energy (meV/atom) | Largest shift (Å) |
| --- | --- | --- | --- | --- | --- | --- | --- | --- |
| +xx | 0.278 | 0.135 | 0.123 | 0.004 | 0.009 | −0.021 | 0.099 | 0.036 |
| −xx | −0.292 | −0.142 | −0.131 | −0.002 | −0.008 | 0.021 | 0.102 | 0.035 |
| +yy | 0.136 | 0.349 | 0.123 | −0.016 | 0.003 | −0.001 | 0.123 | 0.034 |
| −yy | −0.140 | −0.356 | −0.130 | 0.016 | −0.004 | 0.002 | 0.125 | 0.035 |
| +zz | 0.123 | 0.122 | 0.260 | −0.004 | −0.011 | −0.014 | 0.093 | 0.044 |
| −zz | −0.130 | −0.131 | −0.272 | 0.005 | 0.010 | 0.014 | 0.095 | 0.045 |
| +yz | 0.002 | −0.017 | −0.006 | 0.060 | −0.005 | 0.000 | 0.021 | 0.027 |
| −yz | −0.004 | 0.015 | 0.003 | −0.060 | 0.005 | 0.000 | 0.021 | 0.028 |
| +xz | 0.008 | 0.002 | −0.011 | −0.005 | 0.062 | 0.001 | 0.022 | 0.019 |
| −xz | −0.010 | −0.004 | 0.009 | 0.005 | −0.061 | −0.001 | 0.022 | 0.019 |
| +xy | −0.021 | −0.002 | −0.014 | −0.001 | 0.001 | 0.074 | 0.026 | 0.018 |
| −xy | 0.021 | 0.001 | 0.014 | 0.000 | −0.001 | −0.072 | 0.026 | 0.017 |

Each column of the stiffness is the difference between two such stresses over 0.012. So C₁₁ = (0.278 − (−0.292))/0.012 = 47.5 GPa. Making the matrix symmetric and giving it the relaxed structure's symmetry changes no entry by more than 0.1 GPa.

| C (GPa) | xx | yy | zz | yz | xz | xy |
| --- | --- | --- | --- | --- | --- | --- |
| xx | 47.5 | 23.0 | 21.1 | 0.5 | 1.5 | −3.5 |
| yy | 23.0 | 58.8 | 21.1 | −2.7 | 0.6 | −0.2 |
| zz | 21.1 | 21.1 | 44.4 | −0.8 | −1.7 | −2.3 |
| yz | 0.5 | −2.7 | −0.8 | 10.0 | −0.8 | −0.1 |
| xz | 1.5 | 0.6 | −1.7 | −0.8 | 10.3 | 0.1 |
| xy | −3.5 | −0.2 | −2.3 | −0.1 | 0.1 | 12.2 |

Its least eigenvalue is 8.9 GPa, so it resists every strain. Its inverse is the compliance S, and one over the sum of S's upper left nine entries is the static bulk modulus under even pressure, 30.3 GPa.

### Grüneisen parameters

The force constants were calculated again in each of the twelve strained cells. A mode with eigenvector e and angular frequency ω then has γᵢ = −⟨e|∂D/∂εᵢ|e⟩/(2ω²) = −∂ln ω/∂εᵢ, where D is the dynamical matrix, and its volume parameter is the mean of γ along x, y and z. The optical modes at Γ are these. Modes within 0.005 THz share their mean. No separate long-range electric term is added to the phonons, so the splitting of longitudinal from transverse optical modes is missing at Γ and rough near it.

| Mode | THz | Mostly | γ xx | γ yy | γ zz | γ volume |
| --- | --- | --- | --- | --- | --- | --- |
| 4 | 0.59 | Tl 32% | 8.88 | 3.98 | 6.36 | 6.40 |
| 5 | 0.62 | Tl 29% | 1.46 | 2.75 | −2.18 | 0.68 |
| 6 | 0.72 | Hg 23% | 0.96 | 1.29 | −0.07 | 0.73 |
| 7 | 0.75 | Tl 34% | 0.02 | −0.03 | 0.21 | 0.07 |
| 8 | 0.80 | Hg 30% | 0.02 | 0.15 | 0.02 | 0.06 |
| 9 | 0.85 | Hg 29% | 3.68 | 2.15 | 0.21 | 2.01 |
| 10 | 0.88 | Hg 30% | 2.51 | 1.30 | 1.32 | 1.71 |
| 11 | 0.95 | Hg 31% | −0.38 | 0.12 | 0.59 | 0.11 |
| 12 | 1.01 | Tl 40% | 0.66 | 2.51 | 0.02 | 1.06 |
| 13 | 1.05 | Au 32% | 0.81 | 1.98 | 0.95 | 1.25 |
| 14 | 1.06 | Tl 32% | 1.16 | 0.94 | 0.90 | 1.00 |
| 15 | 1.09 | Hg 35% | −0.75 | 0.78 | 1.13 | 0.39 |
| 16 | 1.15 | Hg 37% | 1.07 | 0.99 | 1.19 | 1.09 |
| 17 | 1.20 | Au 45% | 1.77 | 1.29 | 1.56 | 1.54 |
| 18 | 1.22 | Hg 24% | 0.67 | 1.45 | 1.73 | 1.28 |
| 19 | 1.28 | Hg 30% | 0.87 | 0.92 | 1.01 | 0.93 |
| 20 | 1.29 | Tl 33% | 0.87 | 0.92 | 1.01 | 0.93 |
| 21 | 1.34 | Hg 40% | 0.44 | 0.77 | 1.13 | 0.78 |
| 22 | 1.36 | Hg 28% | 1.22 | 0.50 | 2.02 | 1.25 |
| 23 | 1.37 | Tl 28% | 2.08 | 0.72 | 0.73 | 1.17 |
| 24 | 1.43 | Hg 25% | 2.06 | 1.48 | 1.99 | 1.84 |
| 25 | 1.46 | Hg 27% | 2.18 | 1.83 | 1.74 | 1.92 |
| 26 | 1.47 | Rb 30% | 1.74 | 1.11 | 3.45 | 2.10 |
| 27 | 1.51 | Hg 38% | 0.67 | 0.33 | 0.39 | 0.46 |
| 28 | 1.56 | Hg 33% | 0.63 | 0.67 | 1.29 | 0.86 |
| 29 | 1.59 | Hg 34% | 2.61 | 2.16 | 2.06 | 2.27 |
| 30 | 1.60 | Tl 28% | 2.53 | 2.23 | 2.13 | 2.30 |
| 31 | 1.65 | Tl 31% | 0.66 | 0.92 | 0.42 | 0.67 |
| 32 | 1.70 | Au 26% | 1.14 | 0.29 | −0.09 | 0.45 |
| 33 | 1.73 | Au 27% | 1.22 | 1.74 | 1.55 | 1.50 |
| 34 | 1.76 | Tl 29% | 1.07 | 1.15 | 1.74 | 1.32 |
| 35 | 1.76 | Au 27% | 1.76 | 1.48 | 1.39 | 1.54 |
| 36 | 1.79 | Tl 34% | 1.52 | 1.89 | 1.02 | 1.48 |
| 37 | 1.84 | Hg 32% | 2.06 | 1.75 | 1.48 | 1.77 |
| 38 | 1.90 | Hg 28% | 1.14 | 1.61 | 1.12 | 1.29 |
| 39 | 1.91 | Hg 28% | 1.14 | 1.61 | 1.12 | 1.29 |
| 40 | 1.92 | Rb 33% | 1.53 | 1.39 | 1.26 | 1.39 |
| 41 | 1.97 | Hg 27% | 0.84 | 1.36 | 1.35 | 1.18 |
| 42 | 2.04 | Rb 38% | 1.63 | 1.47 | 1.27 | 1.46 |
| 43 | 2.05 | Au 37% | 2.26 | 2.57 | 1.03 | 1.95 |
| 44 | 2.08 | Hg 29% | 0.13 | 0.55 | 1.22 | 0.64 |
| 45 | 2.10 | Rb 28% | 0.91 | 2.08 | 1.62 | 1.54 |
| 46 | 2.15 | Rb 30% | 1.93 | 2.06 | 1.48 | 1.83 |
| 47 | 2.18 | Au 29% | 0.83 | 0.70 | 0.60 | 0.71 |
| 48 | 2.23 | Rb 26% | 1.19 | 1.54 | 1.62 | 1.45 |
| 49 | 2.29 | Rb 22% | 1.43 | 1.08 | 1.05 | 1.19 |
| 50 | 2.30 | K 22% | 2.45 | 2.28 | 1.99 | 2.24 |
| 51 | 2.35 | Rb 31% | 1.82 | 2.22 | 1.60 | 1.88 |
| 52 | 2.38 | Rb 41% | 0.62 | 1.53 | 0.65 | 0.93 |
| 53 | 2.42 | Hg 25% | 1.35 | 1.39 | 1.08 | 1.27 |
| 54 | 2.44 | Rb 28% | 1.42 | 2.14 | 1.95 | 1.84 |
| 55 | 2.49 | Rb 24% | 1.44 | 1.73 | 1.44 | 1.54 |
| 56 | 2.55 | Hg 31% | 1.59 | 1.28 | 1.08 | 1.32 |
| 57 | 2.57 | Rb 41% | 1.64 | 1.81 | 0.68 | 1.38 |
| 58 | 2.62 | F 32% | 1.64 | 2.20 | 0.66 | 1.50 |
| 59 | 2.66 | Hg 39% | 0.84 | 1.63 | 0.90 | 1.12 |
| 60 | 2.68 | Rb 31% | 1.97 | 1.73 | 1.33 | 1.68 |
| 61 | 2.72 | Rb 28% | 1.47 | 1.39 | 0.99 | 1.28 |
| 62 | 2.74 | Rb 31% | 2.37 | 1.96 | 2.25 | 2.19 |
| 63 | 2.79 | Rb 24% | 0.60 | 1.08 | 1.22 | 0.97 |
| 64 | 2.82 | F 32% | 1.12 | 1.62 | 1.21 | 1.32 |
| 65 | 2.85 | Rb 38% | 2.06 | 1.67 | 1.16 | 1.63 |
| 66 | 2.88 | F 44% | 1.35 | 2.03 | 1.19 | 1.52 |
| 67 | 2.90 | F 29% | 2.00 | 1.87 | 2.14 | 2.00 |
| 68 | 2.96 | Hg 24% | 1.43 | 1.32 | 1.11 | 1.29 |
| 69 | 3.01 | Rb 41% | 2.47 | 1.66 | 1.15 | 1.76 |
| 70 | 3.06 | K 24% | 1.13 | 1.13 | 1.48 | 1.24 |
| 71 | 3.09 | F 41% | 1.70 | 1.87 | 1.00 | 1.52 |
| 72 | 3.16 | F 39% | 1.31 | 1.29 | 1.96 | 1.52 |
| 73 | 3.20 | F 36% | 1.39 | 1.56 | 1.55 | 1.50 |
| 74 | 3.23 | F 28% | 0.82 | 0.90 | 2.12 | 1.28 |
| 75 | 3.26 | F 36% | 1.23 | 1.30 | 1.78 | 1.44 |
| 76 | 3.31 | F 38% | 0.64 | 1.40 | 1.77 | 1.27 |
| 77 | 3.32 | F 31% | 0.71 | 1.39 | 2.30 | 1.47 |
| 78 | 3.33 | F 47% | 1.31 | 1.56 | 1.02 | 1.29 |
| 79 | 3.37 | F 26% | 1.56 | 1.15 | 1.45 | 1.39 |
| 80 | 3.39 | F 34% | 1.67 | 1.17 | 1.14 | 1.33 |
| 81 | 3.45 | F 36% | 1.51 | 1.45 | 1.26 | 1.41 |
| 82 | 3.49 | Rb 22% | 1.29 | 1.28 | 0.98 | 1.18 |
| 83 | 3.50 | K 40% | 1.50 | 1.30 | 2.60 | 1.80 |
| 84 | 3.56 | F 30% | 0.83 | 1.82 | 1.33 | 1.33 |
| 85 | 3.63 | F 43% | 1.11 | 1.00 | 2.44 | 1.52 |
| 86 | 3.71 | F 47% | 0.80 | 1.33 | 0.73 | 0.95 |
| 87 | 3.73 | F 38% | 1.71 | 0.97 | 1.08 | 1.25 |
| 88 | 3.77 | F 32% | 1.12 | 0.80 | 1.54 | 1.15 |
| 89 | 3.81 | F 47% | 1.17 | 0.88 | 1.02 | 1.02 |
| 90 | 3.85 | F 53% | 1.45 | 1.72 | 0.88 | 1.35 |
| 91 | 3.92 | F 36% | 1.26 | 1.03 | 1.30 | 1.20 |
| 92 | 3.96 | F 48% | 1.17 | 1.08 | 1.52 | 1.26 |
| 93 | 3.99 | F 54% | 2.01 | 1.34 | 1.56 | 1.63 |
| 94 | 4.01 | F 31% | 1.48 | 1.26 | 0.91 | 1.22 |
| 95 | 4.03 | F 63% | 1.94 | 1.89 | 1.64 | 1.82 |
| 96 | 4.10 | K 36% | 1.88 | 1.47 | 1.99 | 1.78 |
| 97 | 4.13 | F 48% | 1.72 | 1.81 | 1.74 | 1.76 |
| 98 | 4.16 | F 69% | 0.41 | 1.12 | 1.39 | 0.97 |
| 99 | 4.28 | F 45% | 1.13 | 1.17 | 1.15 | 1.15 |
| 100 | 4.28 | F 55% | 1.13 | 1.17 | 1.15 | 1.15 |
| 101 | 4.32 | F 55% | 0.85 | 1.19 | 1.38 | 1.14 |
| 102 | 4.37 | F 54% | 1.40 | 1.20 | 1.55 | 1.38 |
| 103 | 4.39 | F 47% | 1.97 | 1.40 | 1.56 | 1.64 |
| 104 | 4.43 | F 47% | 1.50 | 1.22 | 1.57 | 1.43 |
| 105 | 4.47 | F 43% | 1.17 | 0.95 | 0.99 | 1.04 |
| 106 | 4.54 | F 71% | 1.15 | 0.53 | 1.13 | 0.94 |
| 107 | 4.61 | F 50% | 1.11 | 1.59 | 0.97 | 1.22 |
| 108 | 4.62 | F 31% | 1.44 | 1.06 | 1.13 | 1.21 |
| 109 | 4.64 | F 56% | 0.64 | 0.60 | 0.64 | 0.63 |
| 110 | 4.72 | F 65% | 1.29 | 1.13 | 0.61 | 1.01 |
| 111 | 4.79 | F 63% | 0.72 | 0.78 | 0.94 | 0.82 |
| 112 | 4.84 | F 47% | 1.10 | 0.88 | 0.96 | 0.98 |
| 113 | 4.88 | F 83% | 0.89 | 0.67 | 0.91 | 0.82 |
| 114 | 4.90 | F 69% | 0.94 | 1.45 | 0.84 | 1.08 |
| 115 | 4.94 | F 73% | 0.32 | 0.83 | 0.51 | 0.55 |
| 116 | 4.96 | F 64% | 1.82 | 1.45 | 1.11 | 1.46 |
| 117 | 5.06 | F 66% | 0.63 | 0.95 | 0.62 | 0.73 |
| 118 | 5.08 | F 45% | 1.84 | 0.94 | 0.91 | 1.23 |
| 119 | 5.17 | F 54% | 1.10 | 1.22 | 0.49 | 0.94 |
| 120 | 5.22 | F 64% | 1.06 | 1.10 | 0.58 | 0.92 |
| 121 | 5.24 | F 68% | 1.54 | 1.07 | 0.98 | 1.20 |
| 122 | 5.30 | F 57% | 1.54 | 1.22 | 1.01 | 1.26 |
| 123 | 5.36 | Au 56% | 1.49 | 0.85 | 0.69 | 1.01 |
| 124 | 5.37 | F 71% | 0.45 | 0.70 | 0.09 | 0.41 |
| 125 | 5.41 | F 55% | 1.42 | 1.09 | 0.96 | 1.16 |
| 126 | 5.43 | F 61% | 1.06 | 0.81 | 0.57 | 0.81 |
| 127 | 5.47 | F 79% | 0.86 | 1.40 | 0.72 | 0.99 |
| 128 | 5.56 | F 77% | 1.23 | 1.78 | 1.18 | 1.39 |
| 129 | 5.58 | F 56% | 1.30 | 2.22 | 1.08 | 1.53 |
| 130 | 5.68 | F 81% | 0.40 | 1.53 | 0.77 | 0.90 |
| 131 | 5.70 | F 80% | 0.76 | 1.60 | 0.85 | 1.07 |
| 132 | 5.79 | F 65% | 0.50 | 1.54 | 1.42 | 1.15 |
| 133 | 5.89 | F 84% | 0.71 | 1.61 | 0.84 | 1.05 |
| 134 | 5.94 | F 86% | 1.05 | 1.24 | 0.72 | 1.00 |
| 135 | 5.97 | F 87% | 0.84 | 1.32 | 0.49 | 0.88 |
| 136 | 6.03 | F 79% | 1.07 | 1.48 | 1.01 | 1.19 |
| 137 | 6.10 | F 76% | 1.24 | 1.18 | 1.21 | 1.21 |
| 138 | 6.16 | F 91% | 0.89 | 1.14 | 0.92 | 0.98 |
| 139 | 6.24 | F 89% | 0.80 | 0.95 | 0.86 | 0.87 |
| 140 | 6.26 | F 85% | 0.81 | 1.09 | 0.43 | 0.77 |
| 141 | 6.44 | F 90% | 1.25 | 0.89 | 0.44 | 0.86 |
| 142 | 6.58 | F 81% | 1.37 | 1.53 | 1.01 | 1.31 |
| 143 | 6.65 | F 87% | 0.67 | 1.12 | 0.22 | 0.67 |
| 144 | 6.68 | F 86% | 1.51 | 1.31 | 1.33 | 1.38 |
| 145 | 6.76 | F 94% | 1.27 | 1.42 | 0.94 | 1.21 |
| 146 | 6.79 | F 87% | 1.40 | 1.32 | 0.86 | 1.19 |
| 147 | 6.83 | F 84% | 0.94 | 0.76 | 1.38 | 1.03 |
| 148 | 7.07 | F 86% | 0.99 | 0.98 | 0.92 | 0.96 |
| 149 | 7.07 | F 88% | 0.99 | 0.98 | 0.92 | 0.96 |
| 150 | 7.18 | F 92% | 1.05 | 0.34 | −0.38 | 0.34 |
| 151 | 7.24 | F 86% | 1.28 | 0.95 | 0.50 | 0.91 |
| 152 | 7.25 | F 84% | 0.86 | 0.98 | 0.95 | 0.93 |
| 153 | 7.34 | F 92% | 0.32 | 1.32 | 0.97 | 0.87 |
| 154 | 7.44 | F 90% | 0.54 | 1.03 | 0.24 | 0.61 |
| 155 | 7.53 | F 91% | 0.88 | 1.21 | 0.80 | 0.96 |
| 156 | 7.59 | F 90% | 0.94 | 0.49 | 0.05 | 0.50 |
| 157 | 7.61 | F 90% | −0.52 | −0.13 | 0.21 | −0.14 |
| 158 | 7.73 | F 90% | 0.95 | 1.01 | 0.56 | 0.84 |
| 159 | 7.81 | F 90% | 1.36 | 0.95 | 1.04 | 1.12 |
| 160 | 7.90 | F 88% | 1.04 | 1.14 | 0.98 | 1.06 |
| 161 | 8.02 | F 91% | 1.08 | 1.28 | 0.97 | 1.11 |
| 162 | 8.28 | F 92% | 1.11 | 1.18 | 1.15 | 1.15 |
| 163 | 8.38 | F 92% | 0.80 | 0.85 | 0.96 | 0.87 |
| 164 | 8.80 | F 95% | 0.73 | 1.00 | 1.10 | 0.94 |
| 165 | 8.87 | F 91% | 1.32 | 1.17 | 0.57 | 1.02 |
| 166 | 9.05 | F 98% | 0.57 | 0.52 | 0.58 | 0.56 |
| 167 | 9.11 | F 95% | 0.79 | 0.84 | 1.07 | 0.90 |
| 168 | 9.19 | F 95% | 0.48 | 0.84 | 0.71 | 0.68 |
| 169 | 9.25 | F 95% | 0.22 | 0.65 | 0.36 | 0.41 |
| 170 | 9.63 | F 97% | 0.81 | 0.90 | 1.10 | 0.93 |
| 171 | 9.67 | F 98% | 0.15 | 0.93 | 0.55 | 0.54 |
| 172 | 9.97 | F 93% | 0.78 | 1.06 | 0.53 | 0.79 |
| 173 | 10.03 | F 92% | 0.50 | 0.78 | 1.22 | 0.84 |
| 174 | 10.16 | F 95% | 1.01 | 1.52 | 1.14 | 1.22 |
| 175 | 10.38 | F 94% | 0.48 | 1.67 | 0.54 | 0.90 |
| 176 | 10.57 | F 94% | 0.77 | 1.21 | 0.92 | 0.97 |
| 177 | 10.76 | F 93% | 0.62 | 0.37 | 0.93 | 0.64 |
| 178 | 10.89 | F 92% | 0.48 | 0.78 | 0.62 | 0.63 |
| 179 | 11.06 | F 91% | 0.93 | 0.46 | 0.74 | 0.71 |
| 180 | 11.14 | F 92% | 0.46 | 0.43 | 0.42 | 0.44 |
| 181 | 11.24 | F 93% | 0.48 | 0.71 | 0.45 | 0.55 |
| 182 | 11.39 | F 89% | 0.71 | 0.98 | 0.96 | 0.89 |
| 183 | 11.50 | F 93% | 0.65 | 0.41 | 0.36 | 0.47 |
| 184 | 11.92 | F 89% | 0.12 | 0.19 | 0.49 | 0.27 |
| 185 | 11.97 | F 91% | 0.49 | 0.41 | 0.61 | 0.50 |
| 186 | 12.20 | F 92% | 0.46 | 0.46 | 0.44 | 0.46 |
| 187 | 12.35 | F 93% | 0.39 | 0.34 | 0.46 | 0.40 |
| 188 | 13.01 | F 88% | 0.66 | 0.47 | 0.48 | 0.54 |
| 189 | 13.12 | F 91% | 0.26 | 0.26 | 0.46 | 0.33 |
| 190 | 13.32 | F 89% | 0.76 | 0.44 | 0.36 | 0.52 |
| 191 | 14.07 | F 100% | 0.59 | 0.48 | 0.56 | 0.54 |
| 192 | 14.31 | F 99% | 0.45 | 0.34 | 0.30 | 0.36 |

Over the whole mesh, with the branches numbered by frequency at each wave vector:

| Branch | Range (THz) | Mean γ | Its standard deviation | Heat capacity at 300 K (k) | Mostly |
| --- | --- | --- | --- | --- | --- |
| 1 | 0.12 to 0.65 | 1.13 | 0.84 | 0.999 | Au 35% |
| 2 | 0.15 to 0.71 | 1.15 | 0.93 | 0.999 | Au 30% |
| 3 | 0.26 to 0.75 | 1.60 | 1.16 | 0.999 | Hg 28% |
| 4 | 0.52 to 0.78 | 1.78 | 1.29 | 0.999 | Tl 27% |
| 5 | 0.61 to 0.81 | 1.80 | 1.10 | 0.999 | Hg 27% |
| 6 | 0.66 to 0.86 | 1.79 | 1.04 | 0.999 | Hg 27% |
| 7 | 0.75 to 0.90 | 1.47 | 0.88 | 0.999 | Hg 29% |
| 8 | 0.81 to 0.95 | 1.39 | 0.80 | 0.998 | Hg 27% |
| 9 | 0.85 to 0.97 | 1.37 | 0.69 | 0.998 | Tl 27% |
| 10 | 0.89 to 1.00 | 1.16 | 0.59 | 0.998 | Tl 29% |
| 11 | 0.93 to 1.03 | 1.34 | 0.74 | 0.998 | Tl 29% |
| 12 | 0.96 to 1.07 | 1.25 | 0.60 | 0.998 | Tl 28% |
| 13 | 1.00 to 1.10 | 1.16 | 0.60 | 0.998 | Hg 27% |
| 14 | 1.04 to 1.14 | 1.11 | 0.43 | 0.997 | Hg 29% |
| 15 | 1.08 to 1.17 | 1.10 | 0.40 | 0.997 | Hg 28% |
| 16 | 1.13 to 1.20 | 1.12 | 0.37 | 0.997 | Hg 28% |
| 17 | 1.16 to 1.23 | 1.23 | 0.39 | 0.997 | Tl 27% |
| 18 | 1.20 to 1.26 | 1.28 | 0.31 | 0.997 | Hg 27% |
| 19 | 1.23 to 1.31 | 1.04 | 0.30 | 0.997 | Tl 27% |
| 20 | 1.25 to 1.33 | 1.02 | 0.29 | 0.996 | Hg 27% |
| 21 | 1.29 to 1.37 | 1.12 | 0.30 | 0.996 | Hg 29% |
| 22 | 1.32 to 1.40 | 1.14 | 0.30 | 0.996 | Hg 28% |
| 23 | 1.36 to 1.43 | 1.16 | 0.32 | 0.996 | Tl 26% |
| 24 | 1.39 to 1.47 | 1.21 | 0.38 | 0.996 | Tl 25% |
| 25 | 1.41 to 1.51 | 1.11 | 0.33 | 0.995 | Hg 28% |
| 26 | 1.45 to 1.54 | 1.09 | 0.37 | 0.995 | Hg 27% |
| 27 | 1.49 to 1.58 | 1.13 | 0.33 | 0.995 | Hg 27% |
| 28 | 1.52 to 1.61 | 1.24 | 0.33 | 0.995 | Hg 28% |
| 29 | 1.55 to 1.65 | 1.29 | 0.36 | 0.995 | Hg 28% |
| 30 | 1.59 to 1.67 | 1.32 | 0.37 | 0.994 | Tl 25% |
| 31 | 1.62 to 1.69 | 1.22 | 0.31 | 0.994 | Hg 25% |
| 32 | 1.67 to 1.72 | 1.13 | 0.36 | 0.994 | Hg 26% |
| 33 | 1.70 to 1.75 | 1.29 | 0.32 | 0.994 | Tl 25% |
| 34 | 1.73 to 1.78 | 1.27 | 0.28 | 0.993 | Tl 25% |
| 35 | 1.75 to 1.81 | 1.29 | 0.29 | 0.993 | Hg 24% |
| 36 | 1.79 to 1.84 | 1.27 | 0.31 | 0.993 | Hg 24% |
| 37 | 1.82 to 1.88 | 1.23 | 0.31 | 0.993 | Hg 24% |
| 38 | 1.85 to 1.90 | 1.27 | 0.22 | 0.993 | Rb 23% |
| 39 | 1.87 to 1.94 | 1.25 | 0.22 | 0.992 | Rb 24% |
| 40 | 1.92 to 1.98 | 1.21 | 0.24 | 0.992 | Hg 21% |
| 41 | 1.94 to 2.01 | 1.21 | 0.23 | 0.992 | Hg 21% |
| 42 | 1.97 to 2.03 | 1.24 | 0.20 | 0.991 | Au 23% |
| 43 | 2.01 to 2.07 | 1.25 | 0.26 | 0.991 | Au 23% |
| 44 | 2.05 to 2.10 | 1.15 | 0.22 | 0.991 | Au 23% |
| 45 | 2.09 to 2.14 | 1.19 | 0.23 | 0.991 | Au 23% |
| 46 | 2.11 to 2.18 | 1.44 | 0.34 | 0.990 | Rb 24% |
| 47 | 2.15 to 2.21 | 1.63 | 0.29 | 0.990 | Rb 26% |
| 48 | 2.20 to 2.27 | 1.62 | 0.27 | 0.990 | Rb 26% |
| 49 | 2.22 to 2.31 | 1.61 | 0.30 | 0.989 | Rb 27% |
| 50 | 2.26 to 2.33 | 1.54 | 0.26 | 0.989 | Rb 25% |
| 51 | 2.28 to 2.35 | 1.46 | 0.25 | 0.989 | Rb 26% |
| 52 | 2.30 to 2.39 | 1.38 | 0.22 | 0.988 | Rb 30% |
| 53 | 2.35 to 2.44 | 1.40 | 0.25 | 0.988 | Rb 31% |
| 54 | 2.39 to 2.47 | 1.38 | 0.21 | 0.988 | Rb 27% |
| 55 | 2.42 to 2.50 | 1.38 | 0.21 | 0.987 | Rb 27% |
| 56 | 2.45 to 2.55 | 1.42 | 0.22 | 0.987 | Rb 29% |
| 57 | 2.49 to 2.59 | 1.42 | 0.17 | 0.986 | Rb 29% |
| 58 | 2.51 to 2.65 | 1.42 | 0.22 | 0.986 | Rb 29% |
| 59 | 2.55 to 2.67 | 1.40 | 0.22 | 0.986 | Rb 29% |
| 60 | 2.60 to 2.69 | 1.40 | 0.33 | 0.985 | Rb 24% |
| 61 | 2.64 to 2.73 | 1.45 | 0.28 | 0.985 | Rb 26% |
| 62 | 2.69 to 2.76 | 1.41 | 0.20 | 0.984 | Rb 24% |
| 63 | 2.72 to 2.80 | 1.35 | 0.21 | 0.984 | Rb 24% |
| 64 | 2.76 to 2.83 | 1.35 | 0.21 | 0.984 | F 25% |
| 65 | 2.80 to 2.87 | 1.39 | 0.19 | 0.983 | F 26% |
| 66 | 2.84 to 2.90 | 1.34 | 0.25 | 0.983 | F 26% |
| 67 | 2.89 to 2.95 | 1.39 | 0.25 | 0.982 | F 25% |
| 68 | 2.92 to 2.99 | 1.44 | 0.23 | 0.982 | F 28% |
| 69 | 2.98 to 3.03 | 1.57 | 0.28 | 0.981 | F 30% |
| 70 | 3.01 to 3.08 | 1.50 | 0.21 | 0.980 | F 30% |
| 71 | 3.05 to 3.13 | 1.45 | 0.21 | 0.980 | F 33% |
| 72 | 3.10 to 3.17 | 1.42 | 0.20 | 0.979 | F 33% |
| 73 | 3.14 to 3.21 | 1.44 | 0.15 | 0.979 | F 37% |
| 74 | 3.17 to 3.25 | 1.36 | 0.20 | 0.978 | F 38% |
| 75 | 3.21 to 3.27 | 1.44 | 0.20 | 0.978 | F 35% |
| 76 | 3.24 to 3.31 | 1.29 | 0.17 | 0.977 | F 37% |
| 77 | 3.28 to 3.35 | 1.33 | 0.17 | 0.977 | F 34% |
| 78 | 3.32 to 3.39 | 1.48 | 0.16 | 0.976 | F 33% |
| 79 | 3.36 to 3.42 | 1.52 | 0.19 | 0.976 | F 33% |
| 80 | 3.40 to 3.45 | 1.55 | 0.21 | 0.975 | F 36% |
| 81 | 3.43 to 3.51 | 1.53 | 0.21 | 0.975 | F 35% |
| 82 | 3.47 to 3.54 | 1.46 | 0.23 | 0.974 | F 35% |
| 83 | 3.50 to 3.57 | 1.34 | 0.23 | 0.974 | F 35% |
| 84 | 3.55 to 3.61 | 1.38 | 0.21 | 0.973 | F 38% |
| 85 | 3.59 to 3.65 | 1.36 | 0.17 | 0.972 | F 41% |
| 86 | 3.63 to 3.71 | 1.30 | 0.19 | 0.972 | F 42% |
| 87 | 3.68 to 3.75 | 1.37 | 0.20 | 0.971 | F 39% |
| 88 | 3.71 to 3.80 | 1.42 | 0.25 | 0.971 | F 42% |
| 89 | 3.74 to 3.83 | 1.53 | 0.24 | 0.970 | F 44% |
| 90 | 3.79 to 3.87 | 1.36 | 0.23 | 0.969 | F 45% |
| 91 | 3.84 to 3.93 | 1.23 | 0.24 | 0.968 | F 43% |
| 92 | 3.88 to 3.97 | 1.44 | 0.21 | 0.968 | F 45% |
| 93 | 3.91 to 4.01 | 1.32 | 0.24 | 0.967 | F 41% |
| 94 | 3.94 to 4.03 | 1.37 | 0.18 | 0.967 | F 42% |
| 95 | 3.98 to 4.07 | 1.42 | 0.21 | 0.966 | F 43% |
| 96 | 4.03 to 4.14 | 1.39 | 0.20 | 0.965 | F 48% |
| 97 | 4.10 to 4.17 | 1.30 | 0.19 | 0.964 | F 51% |
| 98 | 4.14 to 4.24 | 1.29 | 0.14 | 0.964 | F 48% |
| 99 | 4.20 to 4.27 | 1.24 | 0.16 | 0.963 | F 54% |
| 100 | 4.23 to 4.35 | 1.23 | 0.14 | 0.962 | F 55% |
| 101 | 4.27 to 4.38 | 1.27 | 0.15 | 0.961 | F 52% |
| 102 | 4.31 to 4.42 | 1.31 | 0.17 | 0.961 | F 47% |
| 103 | 4.35 to 4.44 | 1.35 | 0.17 | 0.960 | F 51% |
| 104 | 4.39 to 4.47 | 1.26 | 0.18 | 0.959 | F 53% |
| 105 | 4.44 to 4.51 | 1.21 | 0.14 | 0.958 | F 51% |
| 106 | 4.46 to 4.57 | 1.10 | 0.16 | 0.958 | F 52% |
| 107 | 4.52 to 4.60 | 1.09 | 0.12 | 0.957 | F 44% |
| 108 | 4.57 to 4.63 | 1.10 | 0.12 | 0.956 | F 51% |
| 109 | 4.61 to 4.68 | 1.00 | 0.18 | 0.955 | F 59% |
| 110 | 4.66 to 4.75 | 1.06 | 0.16 | 0.954 | F 53% |
| 111 | 4.73 to 4.81 | 0.94 | 0.15 | 0.953 | F 60% |
| 112 | 4.77 to 4.85 | 1.02 | 0.14 | 0.952 | F 58% |
| 113 | 4.83 to 4.89 | 0.90 | 0.24 | 0.951 | F 67% |
| 114 | 4.87 to 4.92 | 1.00 | 0.31 | 0.950 | F 69% |
| 115 | 4.91 to 4.99 | 0.89 | 0.23 | 0.950 | F 66% |
| 116 | 4.93 to 5.03 | 1.06 | 0.21 | 0.949 | F 60% |
| 117 | 4.96 to 5.06 | 1.11 | 0.14 | 0.948 | F 61% |
| 118 | 5.00 to 5.13 | 1.05 | 0.11 | 0.947 | F 55% |
| 119 | 5.14 to 5.19 | 1.04 | 0.12 | 0.945 | F 67% |
| 120 | 5.19 to 5.25 | 1.06 | 0.12 | 0.944 | F 51% |
| 121 | 5.24 to 5.31 | 1.05 | 0.12 | 0.943 | F 55% |
| 122 | 5.29 to 5.39 | 0.95 | 0.13 | 0.942 | F 62% |
| 123 | 5.31 to 5.43 | 1.05 | 0.11 | 0.941 | F 56% |
| 124 | 5.34 to 5.44 | 1.05 | 0.14 | 0.940 | F 59% |
| 125 | 5.37 to 5.48 | 1.00 | 0.13 | 0.939 | F 64% |
| 126 | 5.41 to 5.53 | 1.01 | 0.11 | 0.939 | F 66% |
| 127 | 5.43 to 5.58 | 1.04 | 0.17 | 0.938 | F 71% |
| 128 | 5.54 to 5.63 | 1.14 | 0.13 | 0.936 | F 71% |
| 129 | 5.57 to 5.67 | 1.25 | 0.22 | 0.935 | F 70% |
| 130 | 5.64 to 5.73 | 0.85 | 0.20 | 0.934 | F 82% |
| 131 | 5.70 to 5.77 | 0.94 | 0.15 | 0.933 | F 80% |
| 132 | 5.76 to 5.84 | 1.11 | 0.09 | 0.931 | F 75% |
| 133 | 5.84 to 5.92 | 1.25 | 0.08 | 0.929 | F 84% |
| 134 | 5.90 to 5.98 | 1.12 | 0.16 | 0.928 | F 82% |
| 135 | 5.94 to 6.04 | 1.05 | 0.16 | 0.927 | F 82% |
| 136 | 6.01 to 6.11 | 1.00 | 0.10 | 0.925 | F 85% |
| 137 | 6.07 to 6.17 | 1.00 | 0.12 | 0.924 | F 80% |
| 138 | 6.13 to 6.21 | 0.89 | 0.14 | 0.923 | F 83% |
| 139 | 6.21 to 6.30 | 0.91 | 0.07 | 0.921 | F 86% |
| 140 | 6.26 to 6.39 | 0.98 | 0.21 | 0.919 | F 86% |
| 141 | 6.38 to 6.50 | 0.83 | 0.07 | 0.916 | F 89% |
| 142 | 6.50 to 6.60 | 1.21 | 0.11 | 0.913 | F 82% |
| 143 | 6.59 to 6.67 | 1.04 | 0.12 | 0.912 | F 85% |
| 144 | 6.68 to 6.74 | 1.18 | 0.10 | 0.909 | F 88% |
| 145 | 6.71 to 6.80 | 1.19 | 0.09 | 0.908 | F 88% |
| 146 | 6.77 to 6.83 | 1.25 | 0.12 | 0.907 | F 86% |
| 147 | 6.82 to 6.91 | 1.01 | 0.14 | 0.905 | F 84% |
| 148 | 6.94 to 7.06 | 0.93 | 0.11 | 0.902 | F 85% |
| 149 | 7.05 to 7.12 | 0.89 | 0.14 | 0.900 | F 87% |
| 150 | 7.10 to 7.18 | 0.85 | 0.21 | 0.898 | F 89% |
| 151 | 7.19 to 7.25 | 0.43 | 0.12 | 0.896 | F 92% |
| 152 | 7.22 to 7.35 | 0.84 | 0.06 | 0.894 | F 86% |
| 153 | 7.36 to 7.43 | 0.73 | 0.06 | 0.891 | F 89% |
| 154 | 7.43 to 7.51 | 0.56 | 0.16 | 0.889 | F 91% |
| 155 | 7.49 to 7.57 | 0.54 | 0.28 | 0.887 | F 90% |
| 156 | 7.55 to 7.61 | 0.33 | 0.29 | 0.886 | F 89% |
| 157 | 7.61 to 7.69 | 0.70 | 0.18 | 0.884 | F 90% |
| 158 | 7.70 to 7.81 | 0.75 | 0.17 | 0.881 | F 89% |
| 159 | 7.80 to 7.91 | 1.01 | 0.06 | 0.878 | F 90% |
| 160 | 7.87 to 7.97 | 1.05 | 0.08 | 0.876 | F 89% |
| 161 | 7.98 to 8.11 | 1.24 | 0.07 | 0.873 | F 90% |
| 162 | 8.23 to 8.41 | 1.07 | 0.11 | 0.865 | F 91% |
| 163 | 8.35 to 8.49 | 0.74 | 0.12 | 0.862 | F 93% |
| 164 | 8.73 to 8.84 | 1.02 | 0.09 | 0.850 | F 95% |
| 165 | 8.86 to 8.95 | 0.90 | 0.07 | 0.847 | F 93% |
| 166 | 8.98 to 9.06 | 0.71 | 0.07 | 0.844 | F 95% |
| 167 | 9.09 to 9.19 | 0.64 | 0.07 | 0.839 | F 95% |
| 168 | 9.19 to 9.33 | 0.33 | 0.29 | 0.836 | F 95% |
| 169 | 9.25 to 9.52 | 0.90 | 0.30 | 0.831 | F 96% |
| 170 | 9.56 to 9.70 | 0.93 | 0.08 | 0.824 | F 97% |
| 171 | 9.67 to 9.76 | 0.63 | 0.07 | 0.821 | F 96% |
| 172 | 9.75 to 9.97 | 0.77 | 0.04 | 0.816 | F 93% |
| 173 | 9.99 to 10.04 | 0.91 | 0.04 | 0.811 | F 93% |
| 174 | 10.13 to 10.24 | 1.13 | 0.06 | 0.805 | F 95% |
| 175 | 10.33 to 10.44 | 1.02 | 0.13 | 0.798 | F 94% |
| 176 | 10.49 to 10.59 | 0.88 | 0.10 | 0.793 | F 94% |
| 177 | 10.72 to 10.82 | 0.61 | 0.03 | 0.785 | F 92% |
| 178 | 10.84 to 10.92 | 0.63 | 0.04 | 0.782 | F 92% |
| 179 | 10.96 to 11.10 | 0.59 | 0.08 | 0.776 | F 92% |
| 180 | 11.11 to 11.25 | 0.64 | 0.09 | 0.771 | F 92% |
| 181 | 11.16 to 11.32 | 0.56 | 0.05 | 0.768 | F 93% |
| 182 | 11.33 to 11.44 | 0.63 | 0.13 | 0.764 | F 91% |
| 183 | 11.42 to 11.71 | 0.55 | 0.09 | 0.759 | F 91% |
| 184 | 11.65 to 11.93 | 0.49 | 0.08 | 0.750 | F 90% |
| 185 | 11.90 to 12.05 | 0.33 | 0.08 | 0.743 | F 90% |
| 186 | 12.13 to 12.26 | 0.44 | 0.01 | 0.735 | F 92% |
| 187 | 12.17 to 12.39 | 0.42 | 0.02 | 0.732 | F 92% |
| 188 | 12.58 to 13.01 | 0.25 | 0.08 | 0.716 | F 92% |
| 189 | 13.02 to 13.13 | 0.50 | 0.04 | 0.704 | F 87% |
| 190 | 13.32 to 13.43 | 0.57 | 0.03 | 0.692 | F 88% |
| 191 | 14.07 to 14.08 | 0.56 | 0.00 | 0.666 | F 100% |
| 192 | 14.31 to 14.38 | 0.37 | 0.01 | 0.656 | F 99% |

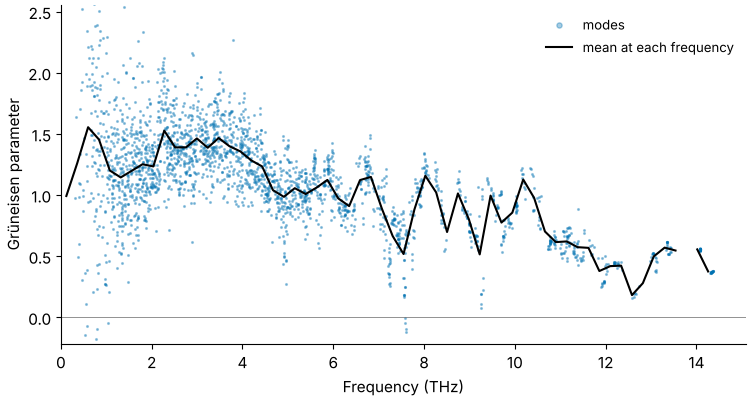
The volume Grüneisen parameters of 2,500 modes of F1 picked at random from the mesh, of which 24 lie outside the plot. A positive one softens as the crystal swells. Modes with a negative one hold 0.4% of the heat capacity at 300 K.

### Expansion to first order

Warming at a fixed cell builds up a thermal pressure, positive in compression, whose slope with temperature is Σ c·γᵢ/V over the modes, where c is a mode's heat capacity. Letting the cell yield turns that into α = S·Σ c·γ/V. At 300 K, Cv = 2.8024 k per atom and V = 18.799 Å³ per atom, so Cv/V = 2.0582 MPa/K.

| Direction | γ, weighted by heat capacity | Thermal pressure's slope (MPa/K) | α (10⁻⁶/K) |
| --- | --- | --- | --- |
| xx | 1.130 | 2.326 | 25.16 |
| yy | 1.227 | 2.525 | 22.99 |
| zz | 1.079 | 2.221 | 28.07 |
| yz | −0.033 | −0.068 | 1.69 |
| xz | 0.081 | 0.166 | 16.09 |
| xy | −0.050 | −0.103 | 4.49 |

The first three add up to a volume coefficient of 76.2×10⁻⁶/K, and the shears are engineering strains. The tensor's principal values are 18.1, 22.9, 35.1×10⁻⁶/K. Zero-point motion alone swells the static cell by 0.79% in volume. The heat capacity at constant pressure adds T·V·α·C·α, which is 0.0739 k per atom at 300 K.

| T (K) | γ = αBV/Cv | α along a (10⁻⁶/K) | along b | along c | α volume | Volume over the static one (%) | Cp (J/(K mol of atoms)) |
| --- | --- | --- | --- | --- | --- | --- | --- |
| 30 | 1.294 | 6.55 | 6.04 | 9.84 | 20.38 | 0.812 | 5.398 |
| 40 | 1.290 | 9.26 | 8.46 | 12.80 | 28.69 | 0.836 | 7.631 |
| 50 | 1.279 | 11.68 | 10.57 | 15.45 | 35.91 | 0.869 | 9.640 |
| 75 | 1.242 | 16.28 | 14.67 | 20.49 | 49.34 | 0.976 | 13.669 |
| 100 | 1.209 | 19.21 | 17.43 | 23.77 | 57.97 | 1.111 | 16.538 |
| 125 | 1.184 | 21.11 | 19.29 | 25.96 | 63.65 | 1.264 | 18.591 |
| 150 | 1.165 | 22.38 | 20.56 | 27.45 | 67.51 | 1.428 | 20.081 |
| 200 | 1.142 | 23.89 | 22.08 | 29.27 | 72.17 | 1.778 | 22.017 |
| 250 | 1.128 | 24.70 | 22.90 | 30.27 | 74.71 | 2.146 | 23.168 |
| 300 | 1.120 | 25.18 | 23.39 | 30.87 | 76.22 | 2.524 | 23.915 |
| 350 | 1.115 | 25.48 | 23.70 | 31.25 | 77.17 | 2.907 | 24.439 |
| 400 | 1.112 | 25.68 | 23.90 | 31.50 | 77.82 | 3.295 | 24.832 |
| 450 | 1.109 | 25.83 | 24.05 | 31.68 | 78.27 | 3.685 | 25.143 |
| 500 | 1.107 | 25.93 | 24.15 | 31.81 | 78.60 | 4.078 | 25.402 |
| 600 | 1.105 | 26.07 | 24.29 | 31.99 | 79.04 | 4.866 | 25.822 |
| 700 | 1.103 | 26.15 | 24.38 | 32.09 | 79.31 | 5.658 | 26.168 |

Under 30 K the mesh is too coarse for the few modes that count. By 800 K the strain from warming has passed 1.7% in the mean or 3% in one direction, and a theory of first order gives no value.

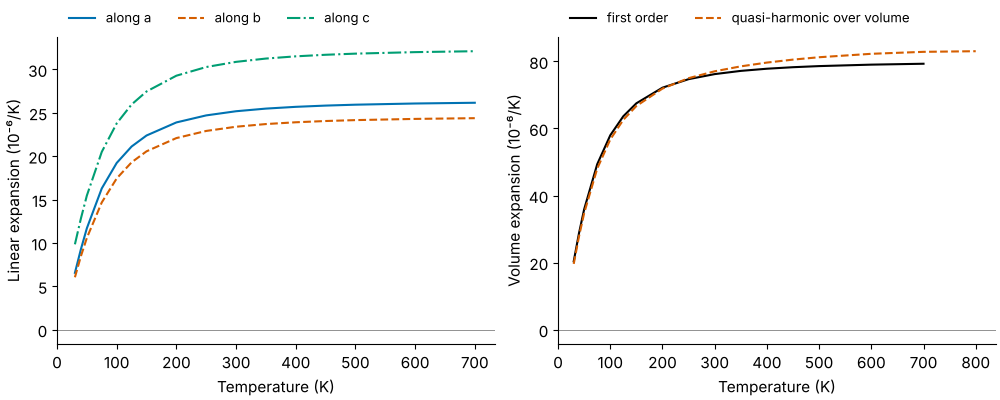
The coefficients of thermal expansion of F1, along the conventional cell's axes to first order (left) and of its volume (right). The first-order curves end before the strain from warming passes 1.7% in the mean or 3% in one direction. The quasi-harmonic curve ends where its least free energy leaves the volumes in the fit, or at 1,000 K.

### The quasi-harmonic approximation over volume

At each of these volumes the cell's shape and the atoms were relaxed in the static potential, and the phonons were calculated again. Energies are in meV per atom, the static one being measured from the static minimum.

| Change (%) | Volume (Å³/atom) | Static energy | Static pressure (GPa) | Lowest mode (THz) | Mean (THz) | Phonons' free energy at 0 K | 300 K | 600 K | 900 K | In the fit |
| --- | --- | --- | --- | --- | --- | --- | --- | --- | --- | --- |
| −3.5 | 18.141 | 2.35 | 1.184 | 0.13 | 5.027 | 31.19 | −33.43 | −178.79 | −363.77 | yes |
| −2.0 | 18.423 | 0.74 | 0.647 | 0.12 | 4.953 | 30.72 | −34.72 | −181.26 | −367.45 | yes |
| −1.0 | 18.611 | 0.18 | 0.314 | 0.12 | 4.905 | 30.43 | −35.60 | −182.95 | −369.96 | yes |
| 0.0 | 18.799 | 0.00 | 0.000 | 0.12 | 4.859 | 30.14 | −36.50 | −184.67 | −372.52 | yes |
| 1.0 | 18.987 | 0.17 | −0.290 | 0.12 | 4.815 | 29.87 | −37.38 | −186.38 | −375.07 | yes |
| 2.0 | 19.175 | 0.67 | −0.552 | 0.11 | 4.774 | 29.62 | −38.30 | −188.17 | −377.73 | yes |
| 3.5 | 19.457 | 1.94 | −0.888 | 0.10 | 4.724 | 29.31 | −39.27 | −190.02 | −380.49 | yes |
| 5.0 | 19.739 | 3.77 | −1.185 | 0.10 | 4.676 | 29.01 | −40.34 | −192.09 | −383.58 | yes |
| 7.0 | 20.115 | 6.93 | −1.488 | 0.08 | 4.622 | 28.67 | −41.82 | −195.00 | −387.91 | yes |
| 9.5 | 20.585 | 7.59 | −1.361 | 0.10 | 4.644 | 28.81 | −42.36 | −196.17 | −389.71 | no |

Modes that are imaginary or under 0.1 THz are left out of the sums, and take their entropy with them. So the fit uses the longest run of volumes round the static one in which a real lowest mode keeps a third of its frequency, the share that is left out changes by under 0.05%, the cell relaxed, and the results lie on smooth curves.

The static energy is fitted by a third-order Birch–Murnaghan curve, which gives the calculated pressures within 0.04 GPa, and the phonons' free energy by a parabola, which misses it at 300 K by at most 0.145 meV per atom. Their sum F is least at the equilibrium volume. There B = V·∂²F/∂V², α = (∂s/∂V)/B with s the entropy, and Cp = Cv + T·V·B·α².

| T (K) | Volume (Å³/atom) | B (GPa) | α volume (10⁻⁶/K) | The same to first order | Cp (J/(K mol of atoms)) |
| --- | --- | --- | --- | --- | --- |
| 0 | 18.9398 | 29.3 | 0.0 | 0.0 | 0.000 |
| 50 | 18.9546 | 29.0 | 34.8 | 35.9 | 9.728 |
| 75 | 18.9743 | 28.7 | 48.0 | 49.3 | 13.758 |
| 100 | 18.9990 | 28.4 | 56.7 | 58.0 | 16.619 |
| 125 | 19.0276 | 28.2 | 62.6 | 63.6 | 18.660 |
| 150 | 19.0587 | 27.9 | 66.7 | 67.5 | 20.138 |
| 200 | 19.1248 | 27.3 | 71.9 | 72.2 | 22.047 |
| 250 | 19.1954 | 26.8 | 75.0 | 74.7 | 23.174 |
| 300 | 19.2684 | 26.3 | 77.1 | 76.2 | 23.897 |
| 350 | 19.3434 | 25.8 | 78.5 | 77.2 | 24.398 |
| 400 | 19.4204 | 25.3 | 79.7 | 77.8 | 24.768 |
| 450 | 19.4984 | 24.8 | 80.5 | 78.3 | 25.056 |
| 500 | 19.5773 | 24.3 | 81.2 | 78.6 | 25.290 |
| 600 | 19.7382 | 23.4 | 82.3 | 79.0 | 25.657 |
| 700 | 19.9020 | 22.6 | 82.9 | 79.3 | 25.940 |
| 800 | 20.0678 | 21.9 | 83.0 | none | 26.169 |

By 900 K the least free energy has left the volumes in the fit, and no value is given.

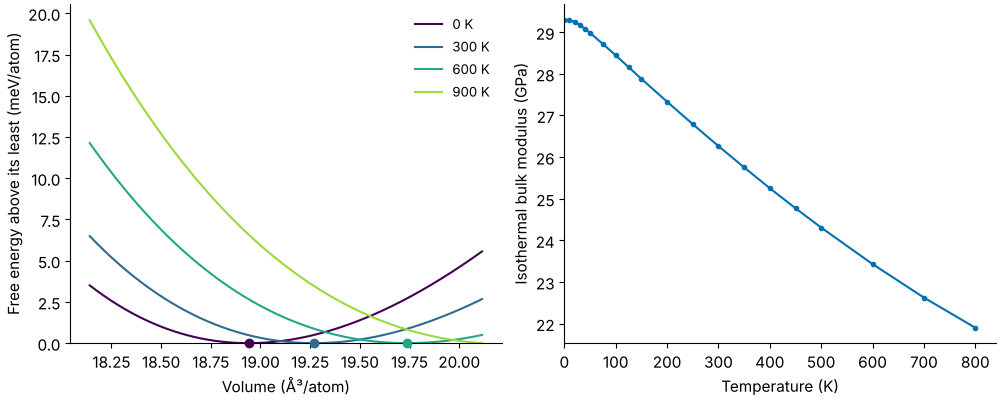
The fitted quasi-harmonic free energy of F1 against volume, each curve measured from its own lowest value, with a dot on each minimum that lies inside the range (left). The bulk modulus is the curvature at the minimum (right).

### Error bars

The first-order calculation was repeated with a supercell of 960 atoms, a mesh of 8×4×4 and strains of ±1.0%. Its lowest mode is 0.14 THz. At 300 K the two runs give the following.

| Run | α along a (10⁻⁶/K) | along b | along c | α volume | γ = αBV/Cv | Static B (GPa) | Cp (J/(K mol of atoms)) | Entropy (J/(K mol of atoms)) |
| --- | --- | --- | --- | --- | --- | --- | --- | --- |
| Main | 25.18 | 23.39 | 30.87 | 76.22 | 1.12 | 30.25 | 23.92 | 38.44 |
| Repeated | 24.45 | 24.03 | 30.34 | 75.40 | 1.10 | 30.14 | 23.90 | 38.45 |

The fit over volume was repeated without an outer volume.

| Fit | B (GPa) | α volume (10⁻⁶/K) |
| --- | --- | --- |
| All volumes | 26.27 | 77.05 |
| Without the smallest | 26.72 | 76.07 |
| Without the largest | 27.16 | 73.15 |

The potential was tested against r²SCAN+rVV10 in a cell of 64 atoms of F1, at rest and with every atom moved at random by about 0.06 Å along each axis, one way and then the opposite way. The part of the forces that changes sign is harmonic, and the part that keeps its sign is anharmonic.

| Part | DFT's rms force (eV/Å) | The potential's over DFT's, by least squares | Rms miss |
| --- | --- | --- | --- |
| Harmonic | 0.4944 | 0.97 | 7% |
| Anharmonic | 0.1102 | 0.99 | 6% |

Scaling each set of constants to match DFT gives a further row. The expansion goes as the cubic constants over the square of the harmonic ones, γ as their plain ratio, B as the harmonic ones, and the entropy as −1.5R times their logarithm.

| Value | Source | Arithmetic | Change |
| --- | --- | --- | --- |
| Volume expansion, first order (10⁻⁶/K) | supercell, mesh and strain | 75.40 − 76.22 | −0.82 |
| Volume expansion, first order (10⁻⁶/K) | the two theories | 77.05 − 76.22 | 0.83 |
| Volume expansion, first order (10⁻⁶/K) | the overall force ratio to DFT | 76.22 × (0.97²/0.99 − 1) | −3.78 |
| Volume expansion, quasi-harmonic over volume (10⁻⁶/K) | the two theories | 76.22 − 77.05 | −0.83 |
| Volume expansion, quasi-harmonic over volume (10⁻⁶/K) | the fit's range | 73.15 − 77.05 | −3.90 |
| Volume expansion, quasi-harmonic over volume (10⁻⁶/K) | the overall force ratio to DFT | 77.05 × (0.97²/0.99 − 1) | −3.82 |
| Grüneisen parameter, αBV/Cv | supercell, mesh and strain | 1.10 − 1.12 | −0.02 |
| Grüneisen parameter, αBV/Cv | the two theories | 0.83 × 0.0147, which is BV/Cv in 10⁶ K | 0.01 |
| Grüneisen parameter, αBV/Cv | the overall force ratio to DFT | 1.12 × (0.97/0.99 − 1) | −0.02 |
| Cp (J/(K mol of atoms)) | supercell, mesh and strain | 23.90 − 23.92 | −0.02 |
| Cp (J/(K mol of atoms)) | the expansion's bar | 2 × 3.96/76.22 × 0.61, which is Cp − Cv | 0.06 |
| Vibrational entropy (J/(K mol of atoms)) | supercell, mesh and strain | 38.45 − 38.44 | 0.01 |
| Vibrational entropy (J/(K mol of atoms)) | the overall force ratio to DFT | 1.5R × ln 0.97 | −0.38 |
| Static bulk modulus (GPa) | supercell, mesh and strain | 30.14 − 30.25 | −0.11 |
| Static bulk modulus (GPa) | the overall force ratio to DFT | 30.25 × (1/0.97 − 1) | 0.94 |
| Bulk modulus, quasi-harmonic over volume (GPa) | the fit's range | 27.16 − 26.27 | 0.89 |
| Bulk modulus, quasi-harmonic over volume (GPa) | the overall force ratio to DFT | 26.27 × (1/0.97 − 1) | 0.81 |

A value's bar is the root of the sum of the squares of its changes, and at least one in the last place that is printed.

## The polymorph's values

| At 300 K | Value | Error bar | The bar covers |
| --- | --- | --- | --- |
| Volume expansion, first order (10⁻⁶/K) | 76.2 | ±4.0 | supercell, mesh and strain; the two theories; the overall force ratio to DFT |
| Volume expansion, quasi-harmonic over volume (10⁻⁶/K) | 77.1 | ±5.5 | the two theories; the fit's range; the overall force ratio to DFT |
| Grüneisen parameter, αBV/Cv | 1.12 | ±0.03 | supercell, mesh and strain; the two theories; the overall force ratio to DFT |
| Cp (J/(K mol of atoms)) | 23.92 | ±0.06 | supercell, mesh and strain; the expansion's bar |
| Vibrational entropy (J/(K mol of atoms)) | 38.44 | ±0.38 | supercell, mesh and strain; the overall force ratio to DFT |
| Static bulk modulus (GPa) | 30.3 | ±0.9 | supercell, mesh and strain; the overall force ratio to DFT |
| Bulk modulus, quasi-harmonic over volume (GPa) | 26.3 | ±1.2 | the fit's range; the overall force ratio to DFT |
| Cp (J/(g K)) | 0.285 | ±0.001 | supercell, mesh and strain; the expansion's bar |
| Debye temperature of the hot limit, from the mean square frequency (K) | 363 | not calculated | nothing |

The linear expansion of F1 at 300 K, to first order and in 10⁻⁶/K, is:

| Run | Along a | Along b | Along c | Least principal value | Middle | Greatest |
| --- | --- | --- | --- | --- | --- | --- |
| Main | 25.2 | 23.4 | 30.9 | 18.1 | 22.9 | 35.1 |
| Repeated with other settings | 24.4 | 24.0 | 30.3 | 18.5 | 23.1 | 33.8 |

As a test, six supercells were drawn from the harmonic phonons' own distribution of displacements, with zero-point motion. This is the rms force that the harmonic constants miss in them, as a share of the whole, at the first of 100, 300 and 600 K where it passes 40%. The test's supercell is smaller than the phonons', and has harmonic constants of its own. A large share need not shift an element's mean frequency much.

| T (K) | All atoms of F1 | K | Rb | Tl | Hg | Au | F |
| --- | --- | --- | --- | --- | --- | --- | --- |
| 300 | 42% | 46% | 54% | 37% | 42% | 39% | 44% |

No bar covers anharmonicity beyond the quasi-harmonic level or the functional's error. The test against DFT enters only as overall ratios of the forces in a fixed cell, and strains nothing, so the potential's error can be far over these bars, most of all in the bulk modulus. In F1 42% of the rms force at 300 K isn't harmonic, so its values at that temperature and above are rough. No separate long-range electric term is added to the phonons, so the splitting of longitudinal from transverse optical modes is missing at Γ and rough near it. Values above room temperature assume that the phase survives. The electrons' heat capacity is left out.
